# The Hubbard U and Hund's J: SrVPo3, polymorph S1

The nominal charges in SrVPo3 are Sr +2, V +4 and Po -2.

Semilocal functionals spread the electrons of a partly filled d or f shell too far, because each electron partly repels itself. DFT+U adds a penalty on fractional occupations of that shell, and its strength U has to come from somewhere. Here it is calculated in two ways, in VASP 6.6.1 with r²SCAN.

The structure is polymorph S1. These are its lattice vectors in Å, and its atoms with their fractional coordinates:

```
   6.8682    0.0000    0.0000
   0.0053    7.0498    0.0000
   2.3755    1.7688   13.7885
1 V 0.7109 0.1256 0.9983
2 V 0.2832 0.8698 0.0031
3 V 0.7149 0.6271 0.9989
4 V 0.2769 0.3749 0.0028
5 Sr 0.0455 0.7820 0.3745
6 Sr 0.4493 0.7186 0.6215
7 Sr 0.9592 0.2164 0.6290
8 Sr 0.5512 0.2826 0.3800
9 Po 0.1152 0.6533 0.8822
10 Po 0.3803 0.5852 0.1419
11 Po 0.8864 0.3483 0.1172
12 Po 0.6308 0.4122 0.8608
13 Po 0.8863 0.8504 0.1147
14 Po 0.6233 0.9099 0.8584
15 Po 0.1135 0.1558 0.8807
16 Po 0.3660 0.0899 0.1409
17 Po 0.9520 0.7187 0.6203
18 Po 0.5452 0.7826 0.3761
19 Po 0.0488 0.2794 0.3827
20 Po 0.4613 0.2172 0.6161
```

## The U that matches a hybrid functional

A hybrid functional removes part of the same self-interaction error as a U does, with no parameter for each element. So one way to fix U is to ask at which value r²SCAN+U leaves the same moment on the open shell as HSE06 does. That moment measures how far the shell's electrons are shared with its neighbours. All these runs have the cell of 20 atoms, a 2×2×1 k-mesh and a cutoff of 500 eV, so that they can be compared directly. The U has Dudarev's form, in which it stands for U − J. Every run starts from the orbitals at U = 4 eV, directly or through its neighbours in U, and is restarted if it doesn't settle, sometimes from free atoms. The inputs shown are excerpts, and the cycles shown are the last start's last. HSE06 has PRECFOCK = Fast. In the tables of moments, ion 1 is V, ion 2 is V, ion 3 is V, ion 4 is V.

### r²SCAN+U at U = 0 eV

```
DAV:  17    -0.870950512666E+03   -0.27182E-04   -0.13025E-04  2944   0.686E-02    0.327E-02
DAV:  18    -0.870950530559E+03   -0.17893E-04   -0.55962E-05  2120   0.491E-02
   1 F= -.87095053E+03 E0= -.87093611E+03  d E =-.288319E-01  mag=     6.7767

 magnetization (x)
# of ion       s       p       d       f       tot
    1        0.013   0.013   1.712  -0.000   1.738
    2        0.013   0.013   1.730  -0.000   1.756
    3        0.012   0.012   1.682  -0.000   1.706
    4        0.012   0.012   1.702  -0.000   1.726
```

| Spin | Highest filled level (eV) | Lowest empty level (eV) |
| --- | --- | --- |
| 1 | 3.0246 | 3.1705 |
| 2 | 3.1145 | 3.4596 |

The number of filled bands differs between k-points. A band crosses the Fermi level on this mesh, so there is no gap.

### r²SCAN+U at U = 2 eV

```
DAV:  25    -0.865184250546E+03   -0.34617E-04   -0.12926E-04  2784   0.828E-02    0.111E-01
DAV:  26    -0.865184261687E+03   -0.11141E-04   -0.38095E-05  2264   0.643E-02
   1 F= -.86518426E+03 E0= -.86516636E+03  d E =-.358063E-01  mag=     7.9979

 magnetization (x)
# of ion       s       p       d       f       tot
    1        0.013   0.015   1.901  -0.000   1.929
    2        0.014   0.015   1.923  -0.000   1.952
    3        0.013   0.014   1.861  -0.000   1.888
    4        0.013   0.014   1.877  -0.000   1.904
```

| Spin | Highest filled level (eV) | Lowest empty level (eV) |
| --- | --- | --- |
| 1 | 3.0313 | 3.2891 |
| 2 | 2.9802 | 3.1188 |

The number of filled bands differs between k-points. A band crosses the Fermi level on this mesh, so there is no gap.

### r²SCAN+U at U = 4 eV

```
ENCUT = 500
LASPH = True
LMAXMIX = 6
EDIFF = 1.9999999999999998e-05
ISMEAR = 0
SIGMA = 0.1
ISPIN = 2
LDAU = True
LDAUTYPE = 2
LDAUL = 2 -1 -1
LDAUU = 4 0 0
LDAUJ = 0 0 0
METAGGA = R2SCAN
ISTART = 0
ICHARG = 2
```

```
DAV:  57    -0.860358352215E+03   -0.30377E-03   -0.64550E-04  3544   0.156E-01    0.340E-02
DAV:  58    -0.860358367905E+03   -0.15690E-04   -0.40086E-05  2248   0.541E-02
   1 F= -.86035837E+03 E0= -.86035104E+03  d E =-.146466E-01  mag=     9.8847

 magnetization (x)
# of ion       s       p       d       f       tot
    1        0.015   0.017   2.134   0.000   2.166
    2        0.016   0.018   2.263   0.000   2.296
    3        0.015   0.017   2.182   0.000   2.214
    4        0.015   0.014   2.105   0.000   2.134
```

| Spin | Highest filled level (eV) | Lowest empty level (eV) |
| --- | --- | --- |
| 1 | 2.9452 | 3.1031 |
| 2 | 2.7720 | 3.0453 |

The number of filled bands differs between k-points. A band crosses the Fermi level on this mesh, so there is no gap.

### r²SCAN+U at U = 6 eV

```
DAV:  40    -0.856357897802E+03   -0.63284E-04   -0.22039E-04  2696   0.834E-02    0.305E-02
DAV:  41    -0.856357916441E+03   -0.18639E-04   -0.73826E-05  2456   0.552E-02
   1 F= -.85635792E+03 E0= -.85634712E+03  d E =-.215984E-01  mag=    10.0253

 magnetization (x)
# of ion       s       p       d       f       tot
    1        0.015   0.015   2.195   0.000   2.226
    2        0.016   0.017   2.405   0.000   2.438
    3        0.015   0.017   2.285   0.000   2.317
    4        0.015   0.014   2.191   0.000   2.221
```

| Spin | Highest filled level (eV) | Lowest empty level (eV) |
| --- | --- | --- |
| 1 | 2.9114 | 2.9925 |
| 2 | 2.8204 | 3.1478 |

The number of filled bands differs between k-points. A band crosses the Fermi level on this mesh, so there is no gap.

### HSE06

```
ENCUT = 500
LASPH = True
LMAXMIX = 6
EDIFF = 7.999999999999999e-05
ISMEAR = 0
SIGMA = 0.1
ISPIN = 2
GGA = PE
LHFCALC = True
HFSCREEN = 0.20787
PRECFOCK = Fast
ISTART = 1
ICHARG = 0
```

```
DAV:  24    -0.138340297674E+03   -0.95739E-04   -0.50328E-04  2704   0.152E-01    0.211E-01
DAV:  25    -0.138340366723E+03   -0.69049E-04   -0.43848E-04  2736   0.135E-01
   1 F= -.13834037E+03 E0= -.13833211E+03  d E =-.165182E-01  mag=     8.4798

 magnetization (x)
# of ion       s       p       d       f       tot
    1        0.010   0.014   1.905  -0.000   1.928
    2        0.010   0.014   1.977  -0.000   2.001
    3        0.010   0.013   1.874  -0.000   1.897
    4        0.010   0.013   1.939   0.000   1.961
```

| Spin | Highest filled level (eV) | Lowest empty level (eV) |
| --- | --- | --- |
| 1 | 2.7386 | 3.1827 |
| 2 | 2.8614 | 2.9185 |

The number of filled bands differs between k-points. A band crosses the Fermi level on this mesh, so there is no gap.

The electrons didn't settle at U = 8 eV.

### Matching

Every run is a metal, so the gap fixes no U.

V's mean moment is 1.9238 μB in HSE06, and 1.8905 and 2.1710 at U = 2 and 4 eV. So U = 2 + 2 × (1.9238 − 1.8905) / (2.1710 − 1.8905) = 2.24 eV. Atom by atom the same working gives 2.03, 2.32, 2.08, 2.54, and those that match have a standard deviation of 0.20 eV. The moment changes by 0.1403 μB per eV there, so its last printed digit is worth 0.01 eV. In quadrature these give ± 0.20 eV, which is numerical only.

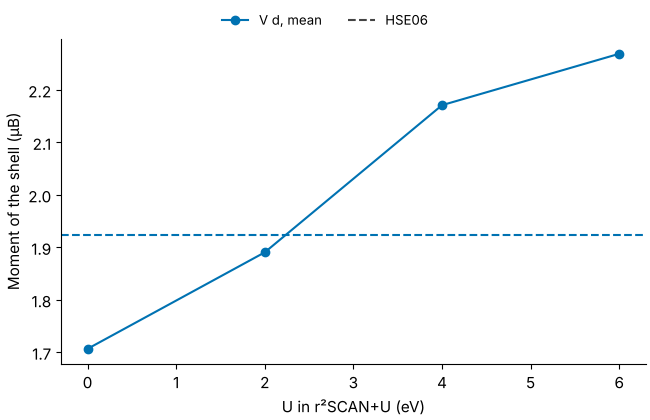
The open shell's moment in r²SCAN+U against U. The dashed lines are HSE06's values on the same cell and k-mesh.

## Linear response

The exact energy is straight between whole numbers of electrons, and a semilocal functional's is curved. DFT+U assumes that the same should hold for one shell. Linear response measures that curvature. The levels of one atom's shell are lowered by a small amount α, and the shell's electrons N are counted. With the density held the answer is χ₀ = dN/dα, which comes from the orbitals mixing anew, and in a metal also from their refilling. Once the density is self-consistent it is χ, which the electrons' repulsion has made smaller. Then U = 1/χ − 1/χ₀. In VASP the shift is LDAUTYPE = 3, whose LDAUU and LDAUJ lower the two spins' levels. It can't be joined with a U, so the state that answers is plain r²SCAN's. A meta-GGA's potential depends on the kinetic-energy density too, so that is held along with the density. The occupation matrices are held with them, which is why the bare count is read from the table of charges. Only the shifted atom's own answer is inverted, and not the matrix over all sites.

### V (atom 2), in a cell of 20 atoms

The cell is the primitive one, which puts the shifted atom's nearest image 6.87 Å away, and the k-mesh is 4×4×2. The shifted atom is made a species of its own, so these outputs number the ions anew, with it as ion 1. Of the other V, ion 18 lies 3.43 Å from it, ion 19 lies 3.42 Å from it, ion 20 lies 3.49 Å from it.

The main lines of the ground state's input and its cycles, both from its last start if it needed several, the shell's occupation matrix for each spin, and the charges and moments:

```
ENCUT = 500
LASPH = True
LMAXMIX = 6
EDIFF = 4e-07
ISMEAR = 0
SIGMA = 0.1
ISPIN = 2
METAGGA = R2SCAN
LDAU = True
LDAUTYPE = 3
LDAUL = 2 -1 -1 2
LDAUU = 0 0 0 0
LDAUJ = 0 0 0 0
ISTART = 0
ICHARG = 2
```

```
       N       E                     dE             d eps       ncg     rms          rms(c)
DAV:   1     0.885569175176E+04    0.88557E+04   -0.12626E+05 20949   0.442E+03
DAV:   2     0.251890937621E+04   -0.63368E+04   -0.60888E+04 19056   0.197E+03
DAV:   3    -0.976040871035E+02   -0.26165E+04   -0.25592E+04 23034   0.868E+02
DAV:   4    -0.833357858549E+03   -0.73575E+03   -0.70862E+03 28313   0.545E+02
DAV:   5    -0.960170202029E+03   -0.12681E+03   -0.12166E+03 28304   0.239E+02
DAV:   6    -0.977828664506E+03   -0.17658E+02   -0.17187E+02 28304   0.124E+02    0.725E+01
DAV:   7    -0.867789281388E+03    0.11004E+03   -0.12433E+02 22360   0.857E+01    0.157E+01
DAV:   8    -0.870589755059E+03   -0.28005E+01   -0.28636E+01 27752   0.366E+01    0.124E+01
DAV:   9    -0.870734032776E+03   -0.14428E+00   -0.52547E+00 26842   0.166E+01    0.889E+00
DAV:  10    -0.870668498867E+03    0.65534E-01   -0.20070E+00 26680   0.738E+00    0.653E+00
DAV:  11    -0.870747407569E+03   -0.78909E-01   -0.17719E+00 25139   0.688E+00    0.504E+00
DAV:  12    -0.870775452251E+03   -0.28045E-01   -0.89828E-01 24424   0.549E+00    0.300E+00
DAV:  13    -0.870821519096E+03   -0.46067E-01   -0.21945E-01 25288   0.333E+00    0.166E+00
DAV:  14    -0.870836069071E+03   -0.14550E-01   -0.13589E-01 24464   0.296E+00    0.199E+00
DAV:  15    -0.870840405610E+03   -0.43365E-02   -0.31860E-02 26216   0.107E+00    0.165E+00
DAV:  16    -0.870836443990E+03    0.39616E-02   -0.12083E-02 25176   0.927E-01    0.121E+00
DAV:  17    -0.870839099829E+03   -0.26558E-02   -0.54812E-03 23888   0.475E-01    0.531E-01
DAV:  18    -0.870840744166E+03   -0.16443E-02   -0.50758E-03 23872   0.562E-01    0.396E-01
DAV:  19    -0.870840560761E+03    0.18340E-03   -0.15423E-03 26376   0.331E-01    0.336E-01
DAV:  20    -0.870840818028E+03   -0.25727E-03   -0.71957E-04 23760   0.153E-01    0.700E-02
DAV:  21    -0.870840852352E+03   -0.34325E-04   -0.18181E-04 24976   0.933E-02    0.135E-01
DAV:  22    -0.870840865201E+03   -0.12849E-04   -0.75602E-05 23344   0.580E-02    0.224E-02
DAV:  23    -0.870840872008E+03   -0.68067E-05   -0.28966E-05 20768   0.323E-02    0.262E-02
DAV:  24    -0.870840875037E+03   -0.30287E-05   -0.73061E-06 16152   0.180E-02    0.127E-02
DAV:  25    -0.870840877028E+03   -0.19908E-05   -0.31607E-06 12680   0.121E-02    0.944E-03
DAV:  26    -0.870840878806E+03   -0.17787E-05   -0.45741E-06 13488   0.126E-02    0.126E-02
DAV:  27    -0.870840880164E+03   -0.13581E-05   -0.28063E-06 13320   0.105E-02    0.109E-02
DAV:  28    -0.870840881016E+03   -0.85160E-06   -0.12832E-06 11328   0.759E-03    0.555E-03
DAV:  29    -0.870840881433E+03   -0.41738E-06   -0.46123E-07 10024   0.669E-03    0.171E-03
DAV:  30    -0.870840881380E+03    0.53507E-07   -0.24666E-07  9512   0.576E-03
   1 F= -.87084088E+03 E0= -.87082519E+03  d E =-.313868E-01  mag=     6.4959
```

```
spin component  1
  0.5225 -0.1215  0.0104  0.0083  0.0296
 -0.1215  0.4563 -0.0082  0.0080 -0.0098
  0.0104 -0.0082  0.4552 -0.0302 -0.1006
  0.0083  0.0080 -0.0302  0.3672  0.0707
  0.0296 -0.0098 -0.1006  0.0707  0.3837
spin component  2
  0.0848  0.0799  0.0001  0.0013 -0.0041
  0.0799  0.1427 -0.0010  0.0026 -0.0040
  0.0001 -0.0010  0.0356  0.0027  0.0063
  0.0013  0.0026  0.0027  0.1302 -0.0536
 -0.0041 -0.0040  0.0063 -0.0536  0.0737
```

```
 total charge
# of ion       s       p       d       f       tot
    1        2.057   5.980   2.628   0.003  10.669
   18        2.057   5.980   2.629   0.003  10.670
   19        2.059   5.984   2.626   0.003  10.672
   20        2.058   5.981   2.629   0.003  10.671

 magnetization (x)
# of ion       s       p       d       f       tot
    1        0.013   0.012   1.705  -0.000   1.730
   18        0.013   0.012   1.700  -0.000   1.724
   19        0.012   0.011   1.647  -0.000   1.670
   20        0.012   0.011   1.683  -0.000   1.706
```

The two traces add to 2.1849 + 0.4670 = 2.6519 d electrons. The table of charges is a slightly different projection, and has 2.628. A run with the density held has this input, and a self-consistent one ICHARG = 1 in place of 11:

```
ENCUT = 500
LASPH = True
LMAXMIX = 6
EDIFF = 4e-07
ISMEAR = 0
SIGMA = 0.1
ISPIN = 2
METAGGA = R2SCAN
LDAU = True
LDAUTYPE = 3
LDAUL = 2 -1 -1 2
LDAUU = 0.1 0.0 0.0 0.0
LDAUJ = 0.1 0.0 0.0 0.0
ISTART = 1
ICHARG = 11
```

With the density held, and LDAUU = 0 and LDAUJ = 0, which should give back the ground state:

```
DAV:   5    -0.870840881219E+03   -0.57698E-08   -0.55049E-08  9000   0.281E-03
DAV:   6    -0.870840881224E+03   -0.44383E-08   -0.44378E-08  8952   0.258E-03
   1 F= -.87084088E+03 E0= -.87082519E+03  d E =-.313877E-01  mag=     6.4959

 total charge
# of ion       s       p       d       f       tot
    1        2.057   5.980   2.628   0.003  10.669
   18        2.057   5.980   2.629   0.003  10.670
   19        2.059   5.984   2.626   0.003  10.672
   20        2.058   5.981   2.629   0.003  10.671

 magnetization (x)
# of ion       s       p       d       f       tot
    1        0.013   0.012   1.705  -0.000   1.730
   18        0.013   0.012   1.700  -0.000   1.724
   19        0.012   0.011   1.647  -0.000   1.670
   20        0.012   0.011   1.683  -0.000   1.706
```

With the density held, and LDAUU = 0.1 and LDAUJ = 0.1:

```
DAV:   5    -0.871110672468E+03   -0.84670E-07   -0.84976E-07  9888   0.726E-03
DAV:   6    -0.871110672512E+03   -0.43372E-07   -0.43196E-07  9512   0.551E-03
   1 F= -.87111067E+03 E0= -.87109538E+03  d E =-.305853E-01  mag=     6.4959

 total charge
# of ion       s       p       d       f       tot
    1        2.057   5.980   2.719   0.003  10.760
   18        2.057   5.980   2.624   0.003  10.665
   19        2.059   5.983   2.622   0.003  10.667
   20        2.057   5.981   2.614   0.003  10.656

 magnetization (x)
# of ion       s       p       d       f       tot
    1        0.013   0.012   1.767  -0.000   1.792
   18        0.013   0.012   1.696  -0.000   1.720
   19        0.012   0.011   1.643  -0.000   1.666
   20        0.012   0.011   1.669  -0.000   1.692
```

With the density held, and LDAUU = -0.1 and LDAUJ = -0.1:

```
DAV:   5    -0.870580335448E+03   -0.80407E-07   -0.80208E-07  9776   0.725E-03
DAV:   6    -0.870580335490E+03   -0.41910E-07   -0.41655E-07  9512   0.549E-03
   1 F= -.87058034E+03 E0= -.87056429E+03  d E =-.320853E-01  mag=     6.4959

 total charge
# of ion       s       p       d       f       tot
    1        2.057   5.980   2.536   0.003  10.576
   18        2.057   5.980   2.634   0.003  10.675
   19        2.059   5.984   2.631   0.003  10.677
   20        2.058   5.982   2.644   0.003  10.686

 magnetization (x)
# of ion       s       p       d       f       tot
    1        0.013   0.012   1.641  -0.000   1.665
   18        0.013   0.012   1.703  -0.000   1.728
   19        0.012   0.011   1.650  -0.000   1.673
   20        0.012   0.011   1.698  -0.000   1.721
```

Self-consistent, with LDAUU = 0.1 and LDAUJ = 0.1:

```
DAV:   9    -0.871106573073E+03   -0.11335E-06   -0.37256E-07 10264   0.717E-03    0.309E-03
DAV:  10    -0.871106573231E+03   -0.15818E-06   -0.32859E-07  9600   0.631E-03
   1 F= -.87110657E+03 E0= -.87109094E+03  d E =-.312624E-01  mag=     6.5000

spin component  1
  0.5246 -0.1223  0.0104  0.0083  0.0295
 -0.1223  0.4578 -0.0081  0.0080 -0.0097
  0.0104 -0.0081  0.4581 -0.0299 -0.1005
  0.0083  0.0080 -0.0299  0.3688  0.0716
  0.0295 -0.0097 -0.1005  0.0716  0.3867
spin component  2
  0.0847  0.0799  0.0001  0.0013 -0.0041
  0.0799  0.1426 -0.0010  0.0026 -0.0040
  0.0001 -0.0010  0.0354  0.0027  0.0063
  0.0013  0.0026  0.0027  0.1300 -0.0536
 -0.0041 -0.0040  0.0063 -0.0536  0.0735
```

The traces are 2.1960 + 0.4662 = 2.6622.

Self-consistent, with LDAUU = -0.1 and LDAUJ = -0.1:

```
DAV:   9    -0.870576222081E+03   -0.29917E-06   -0.49704E-07 10776   0.783E-03    0.330E-03
DAV:  10    -0.870576222259E+03   -0.17820E-06   -0.44341E-07  9648   0.647E-03
   1 F= -.87057622E+03 E0= -.87056047E+03  d E =-.315140E-01  mag=     6.4916

spin component  1
  0.5202 -0.1207  0.0105  0.0083  0.0298
 -0.1207  0.4548 -0.0083  0.0080 -0.0100
  0.0105 -0.0083  0.4524 -0.0304 -0.1006
  0.0083  0.0080 -0.0304  0.3656  0.0697
  0.0298 -0.0100 -0.1006  0.0697  0.3808
spin component  2
  0.0850  0.0799  0.0001  0.0013 -0.0041
  0.0799  0.1428 -0.0010  0.0026 -0.0040
  0.0001 -0.0010  0.0357  0.0028  0.0063
  0.0013  0.0026  0.0028  0.1303 -0.0536
 -0.0041 -0.0040  0.0063 -0.0536  0.0739
```

The traces are 2.1738 + 0.4677 = 2.6415.

With the density held, and LDAUU = 0.05 and LDAUJ = 0.05:

```
DAV:   5    -0.870974628531E+03   -0.50772E-07   -0.51568E-07  9400   0.667E-03
DAV:   6    -0.870974628565E+03   -0.34743E-07   -0.34193E-07  9240   0.450E-03
   1 F= -.87097463E+03 E0= -.87095913E+03  d E =-.309957E-01  mag=     6.4959

 total charge
# of ion       s       p       d       f       tot
    1        2.057   5.980   2.674   0.003  10.714
   18        2.057   5.980   2.627   0.003  10.668
   19        2.059   5.984   2.624   0.003  10.669
   20        2.058   5.981   2.621   0.003  10.663

 magnetization (x)
# of ion       s       p       d       f       tot
    1        0.013   0.012   1.737  -0.000   1.761
   18        0.013   0.012   1.698  -0.000   1.722
   19        0.012   0.011   1.645  -0.000   1.668
   20        0.012   0.011   1.676  -0.000   1.699
```

With the density held, and LDAUU = -0.05 and LDAUJ = -0.05:

```
DAV:   5    -0.870709444983E+03   -0.50284E-07   -0.50243E-07  9352   0.663E-03
DAV:   6    -0.870709445017E+03   -0.33804E-07   -0.34031E-07  9288   0.455E-03
   1 F= -.87070945E+03 E0= -.87069357E+03  d E =-.317536E-01  mag=     6.4959

 total charge
# of ion       s       p       d       f       tot
    1        2.057   5.980   2.582   0.003  10.623
   18        2.057   5.980   2.632   0.003  10.673
   19        2.059   5.984   2.629   0.003  10.674
   20        2.058   5.981   2.636   0.003  10.678

 magnetization (x)
# of ion       s       p       d       f       tot
    1        0.013   0.012   1.673  -0.000   1.698
   18        0.013   0.012   1.701  -0.000   1.726
   19        0.012   0.011   1.648  -0.000   1.671
   20        0.012   0.011   1.690  -0.000   1.713
```

Self-consistent, with LDAUU = 0.05 and LDAUJ = 0.05:

```
DAV:   9    -0.870973597976E+03   -0.32516E-07   -0.14298E-07  9400   0.454E-03    0.161E-03
DAV:  10    -0.870973598029E+03   -0.53238E-07   -0.12675E-07  9208   0.394E-03
   1 F= -.87097360E+03 E0= -.87095794E+03  d E =-.313250E-01  mag=     6.4980

spin component  1
  0.5235 -0.1219  0.0104  0.0083  0.0296
 -0.1219  0.4570 -0.0081  0.0080 -0.0098
  0.0104 -0.0081  0.4566 -0.0300 -0.1005
  0.0083  0.0080 -0.0300  0.3680  0.0712
  0.0296 -0.0098 -0.1005  0.0712  0.3852
spin component  2
  0.0848  0.0799  0.0001  0.0013 -0.0041
  0.0799  0.1427 -0.0010  0.0026 -0.0040
  0.0001 -0.0010  0.0355  0.0027  0.0063
  0.0013  0.0026  0.0027  0.1301 -0.0536
 -0.0041 -0.0040  0.0063 -0.0536  0.0736
```

The traces are 2.1903 + 0.4667 = 2.6570.

Self-consistent, with LDAUU = -0.05 and LDAUJ = -0.05:

```
DAV:   9    -0.870708422372E+03   -0.88432E-07   -0.16982E-07  9424   0.468E-03    0.178E-03
DAV:  10    -0.870708422393E+03   -0.20467E-07   -0.17435E-07  9168   0.412E-03
   1 F= -.87070842E+03 E0= -.87069270E+03  d E =-.314509E-01  mag=     6.4938

spin component  1
  0.5213 -0.1211  0.0105  0.0083  0.0297
 -0.1211  0.4555 -0.0082  0.0080 -0.0099
  0.0105 -0.0082  0.4538 -0.0303 -0.1006
  0.0083  0.0080 -0.0303  0.3664  0.0702
  0.0297 -0.0099 -0.1006  0.0702  0.3823
spin component  2
  0.0849  0.0799  0.0001  0.0013 -0.0041
  0.0799  0.1428 -0.0010  0.0026 -0.0040
  0.0001 -0.0010  0.0356  0.0027  0.0063
  0.0013  0.0026  0.0027  0.1303 -0.0536
 -0.0041 -0.0040  0.0063 -0.0536  0.0738
```

The traces are 2.1793 + 0.4674 = 2.6467.

With the density held, and LDAUU = 0.1 and LDAUJ = -0.1:

```
DAV:   5    -0.871017297995E+03   -0.83775E-07   -0.83952E-07  9872   0.722E-03
DAV:   6    -0.871017298037E+03   -0.42804E-07   -0.43002E-07  9488   0.551E-03
   1 F= -.87101730E+03 E0= -.87100204E+03  d E =-.305068E-01  mag=     6.4959

 total charge
# of ion       s       p       d       f       tot
    1        2.057   5.980   2.691   0.003  10.731
   18        2.057   5.980   2.625   0.003  10.666
   19        2.059   5.984   2.623   0.003  10.668
   20        2.058   5.981   2.615   0.003  10.657

 magnetization (x)
# of ion       s       p       d       f       tot
    1        0.013   0.012   1.797  -0.000   1.821
   18        0.013   0.012   1.695  -0.000   1.720
   19        0.012   0.011   1.643  -0.000   1.666
   20        0.012   0.011   1.669  -0.000   1.692
```

With the density held, and LDAUU = -0.1 and LDAUJ = 0.1:

```
DAV:   5    -0.870673805147E+03   -0.81338E-07   -0.81228E-07  9792   0.729E-03
DAV:   6    -0.870673805189E+03   -0.41837E-07   -0.41848E-07  9536   0.549E-03
   1 F= -.87067381E+03 E0= -.87065770E+03  d E =-.322084E-01  mag=     6.4959

 total charge
# of ion       s       p       d       f       tot
    1        2.057   5.980   2.564   0.003  10.605
   18        2.057   5.980   2.633   0.003  10.674
   19        2.059   5.984   2.630   0.003  10.675
   20        2.058   5.981   2.643   0.003  10.685

 magnetization (x)
# of ion       s       p       d       f       tot
    1        0.013   0.012   1.611  -0.000   1.636
   18        0.013   0.012   1.703  -0.000   1.728
   19        0.012   0.011   1.650  -0.000   1.674
   20        0.012   0.011   1.698  -0.000   1.721
```

Self-consistent, with LDAUU = 0.1 and LDAUJ = -0.1:

```
DAV:  12    -0.871017831663E+03   -0.98367E-06   -0.17348E-06 12576   0.974E-03    0.333E-03
DAV:  13    -0.871017832054E+03   -0.39139E-06   -0.58220E-07 10640   0.680E-03
   1 F= -.87101783E+03 E0= -.87100242E+03  d E =-.308315E-01  mag=     6.5199

spin component  1
  0.5308 -0.1228  0.0101  0.0079  0.0283
 -0.1228  0.4636 -0.0076  0.0081 -0.0090
  0.0101 -0.0076  0.4681 -0.0277 -0.0976
  0.0079  0.0081 -0.0277  0.3778  0.0744
  0.0283 -0.0090 -0.0976  0.0744  0.4007
spin component  2
  0.0770  0.0729  0.0001  0.0013 -0.0036
  0.0729  0.1299 -0.0009  0.0024 -0.0038
  0.0001 -0.0009  0.0321  0.0024  0.0053
  0.0013  0.0024  0.0024  0.1177 -0.0486
 -0.0036 -0.0038  0.0053 -0.0486  0.0660
```

The traces are 2.2410 + 0.4227 = 2.6637.

Self-consistent, with LDAUU = -0.1 and LDAUJ = 0.1:

```
DAV:  12    -0.870674967305E+03   -0.92126E-06   -0.40147E-06 15400   0.124E-02    0.374E-03
DAV:  13    -0.870674967370E+03   -0.64829E-07   -0.71130E-07 11056   0.688E-03
   1 F= -.87067497E+03 E0= -.87065887E+03  d E =-.321909E-01  mag=     6.4657

spin component  1
  0.5116 -0.1194  0.0108  0.0088  0.0311
 -0.1194  0.4471 -0.0088  0.0079 -0.0108
  0.0108 -0.0088  0.4402 -0.0326 -0.1029
  0.0088  0.0079 -0.0326  0.3551  0.0662
  0.0311 -0.0108 -0.1029  0.0662  0.3644
spin component  2
  0.0944  0.0880  0.0002  0.0013 -0.0047
  0.0880  0.1580 -0.0011  0.0027 -0.0042
  0.0002 -0.0011  0.0401  0.0032  0.0077
  0.0013  0.0027  0.0032  0.1456 -0.0595
 -0.0047 -0.0042  0.0077 -0.0595  0.0835
```

The traces are 2.1184 + 0.5216 = 2.6400.

For shifts of ±0.1 eV, χ₀ = (2.719 − 2.536) / 0.2 = 0.91500 and χ = (2.6622 − 2.6415) / 0.2 = 0.10350 electrons per eV. So U = 1/χ − 1/χ₀ = 9.66 − 1.09 = 8.57 eV, which the rounding of the printed numbers leaves uncertain by 0.06.

The energy falls by Nα + χα²/2, so the last cycles' energies give the same quantities by another road: χ₀ = (2 × (-870.8408812) − (-871.1106725) − (-870.5803355)) / 0.1² = 0.92456, and χ = (2 × (-870.8408814) − (-871.1065732) − (-870.5762223)) / 0.1² = 0.10327. From these U = 8.60 eV.

For shifts of ±0.05 eV, χ₀ = (2.674 − 2.582) / 0.1 = 0.92000 and χ = (2.6570 − 2.6467) / 0.1 = 0.10300 electrons per eV. So U = 1/χ − 1/χ₀ = 9.71 − 1.09 = 8.62 eV, which the rounding of the printed numbers leaves uncertain by 0.12.

The energy falls by Nα + χα²/2, so the last cycles' energies give the same quantities by another road: χ₀ = (2 × (-870.8408812) − (-870.9746286) − (-870.7094450)) / 0.05² = 0.92445, and χ = (2 × (-870.8408814) − (-870.9735980) − (-870.7084224)) / 0.05² = 0.10306. From these U = 8.62 eV.

For Hund's J the two spins are counted apart. With the density held they are half the sum and half the difference of the charge and the moment.

| Run | Lowering of ↑ (eV) | Of ↓ (eV) | ↑ electrons | ↓ electrons |
| --- | --- | --- | --- | --- |
| bare | 0.1 | 0.1 | 2.2430 | 0.4760 |
| bare | -0.1 | -0.1 | 2.0885 | 0.4475 |
| bare | 0.1 | -0.1 | 2.2440 | 0.4470 |
| bare | -0.1 | 0.1 | 2.0875 | 0.4765 |
| screened | 0.1 | 0.1 | 2.1960 | 0.4662 |
| screened | -0.1 | -0.1 | 2.1738 | 0.4677 |
| screened | 0.1 | -0.1 | 2.2410 | 0.4227 |
| screened | -0.1 | 0.1 | 2.1184 | 0.5216 |

Half the sum of the two kinds of shift's slopes is the answer to ↑ alone, and half their difference that to ↓ alone. With a row for each spin that answers and a column for each that is shifted, χ₀ = [[0.7775, -0.0050], [-0.0025, 0.1450]] and χ = [[0.3620, -0.2510], [-0.2510, 0.2435]]. Then f = χ⁻¹ − χ₀⁻¹ = [[8.40, 9.94], [9.96, 7.50]] eV, and J = (f↑↓ + f↓↑ − f↑↑ − f↓↓) / 4 = 1.00 eV. With no numerical error f↑↓ and f↓↑ would be equal. That formula weighs the two spins equally. Under opposite shifts they really change by a = 0.6130 and b = -0.4945 per eV, and with those weights J = −((f↑↑ − f↓↑)a + (f↑↓ − f↓↓)b) / (2(a − b)) = 0.98 eV. The latter is the one quoted, and moving the printed numbers at random by their rounding moves it by 0.011 eV.

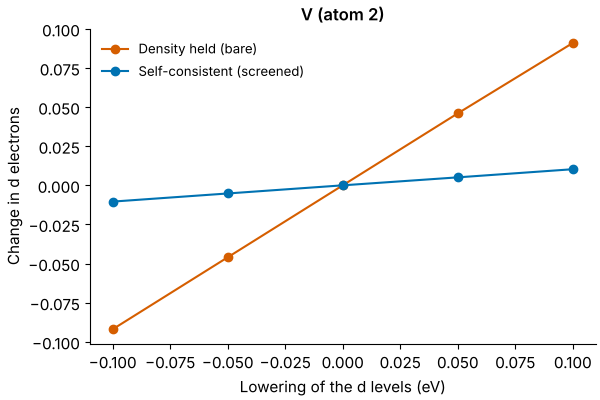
The electrons that one atom's shell gains as its levels are lowered, in the cell of 20 atoms. U is the inverse slope of the screened line less that of the bare one.

### Results of the linear response

V (atom 2) has U = 8.57 eV in the cell of 20 atoms, from the counts. Its errors are 0.06 eV from the printed digits, 0.03 eV from the difference between counts and energies, 0.02 eV from halving the shift (by the energies), or 0.07 eV in quadrature. Its J is 0.98 ± 0.03 eV, with 0.01 from the printed digits, 0.02 from the weighting of the spins.

## The U that is adopted

All of this crystal's polymorphs share one U for each element, so that their results can be compared. It was fixed on polymorph S1, and is rounded to 0.1 eV. V takes the U that matches HSE06's moment, since a d shell's sharing of electrons with its neighbours sets bond lengths and magnetic couplings.

| Element | U (eV) | Fixed by |
| --- | --- | --- |
| V | 2.2 | HSE06's moment |

## Wall times of this state's scan and responses

```
VASP, r²SCAN+U at U = 4 eV, begun from free atoms: 20 atoms, 2×2×1 k-mesh, 626 s with any restarts, on 16 CPU cores (AMD EPYC)
VASP, r²SCAN+U at U = 2 eV, begun from another U's orbitals: 20 atoms, 2×2×1 k-mesh, 253 s with any restarts, on 16 CPU cores (AMD EPYC)
VASP, r²SCAN+U at U = 0 eV, begun from another U's orbitals: 20 atoms, 2×2×1 k-mesh, 192 s with any restarts, on 16 CPU cores (AMD EPYC)
VASP, r²SCAN+U at U = 6 eV, begun from another U's orbitals: 20 atoms, 2×2×1 k-mesh, 395 s with any restarts, on 16 CPU cores (AMD EPYC)
VASP, HSE06, begun from r²SCAN+U's orbitals: 20 atoms, 2×2×1 k-mesh, 2890 s with any restarts, on 16 CPU cores (AMD EPYC)
VASP, r²SCAN's ground state, from free atoms: 20 atoms, 4×4×2 k-mesh, 2381 s with any restarts, on 16 CPU cores (AMD EPYC)
VASP, r²SCAN, with the density held, after a shift of 0 eV on atom 2: 20 atoms, 4×4×2 k-mesh, 309 s with any restarts, on 16 CPU cores (AMD EPYC)
VASP, r²SCAN, with the density held, after a shift of 0.1 eV on atom 2: 20 atoms, 4×4×2 k-mesh, 340 s with any restarts, on 16 CPU cores (AMD EPYC)
VASP, r²SCAN, with the density held, after a shift of -0.1 eV on atom 2: 20 atoms, 4×4×2 k-mesh, 347 s with any restarts, on 16 CPU cores (AMD EPYC)
VASP, r²SCAN, self-consistent, after a shift of 0.1 eV on atom 2: 20 atoms, 4×4×2 k-mesh, 674 s with any restarts, on 16 CPU cores (AMD EPYC)
VASP, r²SCAN, self-consistent, after a shift of -0.1 eV on atom 2: 20 atoms, 4×4×2 k-mesh, 733 s with any restarts, on 16 CPU cores (AMD EPYC)
VASP, r²SCAN, with the density held, after a shift of 0.05 eV on atom 2: 20 atoms, 4×4×2 k-mesh, 338 s with any restarts, on 16 CPU cores (AMD EPYC)
VASP, r²SCAN, with the density held, after a shift of -0.05 eV on atom 2: 20 atoms, 4×4×2 k-mesh, 339 s with any restarts, on 16 CPU cores (AMD EPYC)
VASP, r²SCAN, self-consistent, after a shift of 0.05 eV on atom 2: 20 atoms, 4×4×2 k-mesh, 670 s with any restarts, on 16 CPU cores (AMD EPYC)
VASP, r²SCAN, self-consistent, after a shift of -0.05 eV on atom 2: 20 atoms, 4×4×2 k-mesh, 687 s with any restarts, on 16 CPU cores (AMD EPYC)
VASP, r²SCAN, with the density held, after opposite shifts of 0.1 eV on atom 2: 20 atoms, 4×4×2 k-mesh, 392 s with any restarts, on 16 CPU cores (AMD EPYC)
VASP, r²SCAN, with the density held, after opposite shifts of -0.1 eV on atom 2: 20 atoms, 4×4×2 k-mesh, 365 s with any restarts, on 16 CPU cores (AMD EPYC)
VASP, r²SCAN, self-consistent, after opposite shifts of 0.1 eV on atom 2: 20 atoms, 4×4×2 k-mesh, 940 s with any restarts, on 16 CPU cores (AMD EPYC)
VASP, r²SCAN, self-consistent, after opposite shifts of -0.1 eV on atom 2: 20 atoms, 4×4×2 k-mesh, 1007 s with any restarts, on 16 CPU cores (AMD EPYC)
```

## Limits

The open shells' moments start parallel. That need not be the lowest spin order, so gaps in another order or on another k-mesh will differ. There is no spin–orbit coupling, and the atoms are held where r²SCAN+rVV10 put them. The runs leave out rVV10. A U belongs to the projectors on which it acts, here those of VASP's V_sv_GW, and doesn't carry over to another code or another PAW file. Plain r²SCAN makes this state a metal. The linear response includes the refilling of levels. Only the atoms named were shifted. Any other kind of site may answer differently, which the errors leave out. A matched U is a fit to HSE06, and the linear response's is a curvature of r²SCAN's energy, so the two need not agree, and neither's error covers their difference. The response is from one cell only, whose size is untested, for V (atom 2). The electrons didn't settle at U = 8 eV. The cell's net moment with no U is 6.778 μB with the scan's k-mesh and smearing and 6.496 with the response's, so it isn't converged in those.
